# Photoelasticity: KV12Ag2Au9O36, polymorph S420

The nominal charges in KV12Ag2Au9O36 are K +1, V +5, Ag +1, Au +1 and O -2.

The modes are from r²SCAN+rVV10, and the response to a field from r²SCAN, in our DFT code.

A strain changes the refractive indices. The photoelastic tensor p is the slope of the inverse of ε∞ against the strain.

The relaxed cell was strained in each of the six ways, in both senses, with the atoms held at their fractional places. The stress in GPa, positive in tension, and the forces in eV/Å are from r²SCAN+rVV10 on a mesh of 5×4×3 k-points. ε∞ is from r²SCAN on a mesh of 4×3×2. That was only the starting mesh: at a gap of 1.32 eV our DFT code was left to choose the final one, which needn't settle ε∞ itself, and a finer start needn't end on a finer mesh. Shears are engineering strains, and tensors are listed as xx, yy, zz, yz, xz and xy. Our DFT code returned:

```
strain xx +1%
stress 2.0235 0.8063 0.7928 0.0567 0.0080 -0.0091
ε∞ 5.008169 6.052776 5.924245 0.369865 0.027035 -0.039594
O1 -0.04206 0.05669 0.04750
O2 -0.37451 -0.10861 -0.06639
O3 0.01881 0.05778 0.04636
O4 -0.00202 -0.06986 -0.04841
O5 -0.41490 0.14909 0.10412
O6 0.04028 -0.07830 -0.02014
O7 0.00538 0.04048 0.06715
O8 0.41316 -0.07836 -0.06989
O9 0.03245 0.04996 0.04519
O10 -0.05353 -0.04976 -0.05180
O11 0.39224 0.06143 0.06842
O12 0.03433 -0.04183 -0.03762
O13 -0.03713 0.03008 0.03322
O14 -0.39667 -0.07294 -0.08669
O15 0.03525 0.03687 0.04048
O16 0.02633 -0.03473 -0.06628
O17 -0.39495 0.07986 0.07365
O18 -0.01650 -0.04188 -0.07753
O19 -0.03443 0.07115 0.02161
O20 0.41175 -0.05982 -0.05259
O21 0.01803 0.06056 0.04401
O22 -0.04247 -0.03119 -0.03453
O23 0.33953 0.12999 0.09404
O24 0.02529 -0.04513 -0.05788
O25 -0.05188 0.04967 0.04607
O26 -0.43793 -0.10593 -0.15066
O27 0.02764 0.04560 0.04159
O28 0.02504 -0.04534 -0.04751
O29 -0.40331 0.08530 0.07950
O30 -0.00539 -0.05203 -0.05847
O31 -0.00262 0.06409 0.05228
O32 0.40941 -0.06933 -0.08883
O33 -0.01009 0.05331 0.05592
O34 -0.03566 -0.04439 -0.04187
O35 0.41429 0.08284 0.05088
O36 0.06169 -0.06289 -0.05168
K1 0.02030 0.00469 0.00077
V1 0.25914 0.15200 0.06985
V2 -0.29427 0.11909 0.10060
V3 0.33879 -0.15951 -0.13514
V4 -0.31216 -0.08159 -0.09145
V5 0.29580 0.06871 0.10926
V6 -0.34161 0.08470 0.08131
V7 0.29204 -0.10309 -0.08471
V8 -0.22179 -0.14269 -0.08316
V9 0.35424 0.13105 0.17506
V10 -0.31042 0.10583 0.14848
V11 0.29672 -0.12355 -0.10685
V12 -0.33772 -0.14787 -0.09490
Ag1 -0.01607 -0.01328 0.01559
Ag2 -0.04102 0.00301 0.00069
Au1 0.02394 -0.00019 -0.00399
Au2 0.01636 -0.00871 0.00717
Au3 0.03760 -0.00554 -0.00518
Au4 0.00783 -0.00164 0.00368
Au5 -0.01206 -0.00738 -0.00852
Au6 -0.03849 0.00231 -0.00154
Au7 -0.00707 0.00143 0.00161
Au8 0.04885 0.01350 -0.00497
Au9 -0.03379 -0.00374 0.00312

strain xx -1%
stress -2.1801 -0.8702 -0.8484 -0.0734 -0.0096 0.0088
ε∞ 4.988147 6.054809 5.930607 0.364640 0.024431 -0.039270
O1 0.04510 -0.06260 -0.05175
O2 0.40447 0.12333 0.07594
O3 -0.02290 -0.06281 -0.05092
O4 0.00225 0.07308 0.04898
O5 0.44152 -0.16412 -0.11557
O6 -0.04326 0.08345 0.01848
O7 -0.00453 -0.04328 -0.06928
O8 -0.44948 0.08898 0.07932
O9 -0.03593 -0.05419 -0.04623
O10 0.05598 0.05477 0.05825
O11 -0.42619 -0.07044 -0.07827
O12 -0.03748 0.04699 0.04202
O13 0.03952 -0.03127 -0.03475
O14 0.43025 0.08194 0.09783
O15 -0.03719 -0.04326 -0.04658
O16 -0.02806 0.03350 0.07100
O17 0.42874 -0.09076 -0.08367
O18 0.01765 0.04236 0.08192
O19 0.03506 -0.07345 -0.02232
O20 -0.44922 0.06853 0.06136
O21 -0.01760 -0.06292 -0.04704
O22 0.04479 0.03211 0.03531
O23 -0.36215 -0.14382 -0.10484
O24 -0.02837 0.04971 0.06498
O25 0.05529 -0.05448 -0.05148
O26 0.47011 0.11604 0.16628
O27 -0.02923 -0.05052 -0.04712
O28 -0.02494 0.04660 0.05043
O29 0.43749 -0.09665 -0.09033
O30 0.00554 0.05198 0.06117
O31 0.00336 -0.06625 -0.05453
O32 -0.44422 0.07923 0.10037
O33 0.01073 -0.05509 -0.05763
O34 0.03702 0.04864 0.04686
O35 -0.45007 -0.09424 -0.05848
O36 -0.06384 0.06888 0.05565
K1 -0.02398 -0.00549 -0.00232
V1 -0.28817 -0.16566 -0.07504
V2 0.32908 -0.12789 -0.10730
V3 -0.36195 0.17548 0.14345
V4 0.34467 0.08924 0.09818
V5 -0.32915 -0.07521 -0.12145
V6 0.38073 -0.08914 -0.08628
V7 -0.32563 0.11308 0.09522
V8 0.24363 0.15302 0.09058
V9 -0.38587 -0.13936 -0.19042
V10 0.34592 -0.11193 -0.16101
V11 -0.32990 0.13264 0.11640
V12 0.37749 0.15868 0.10116
Ag1 0.01486 0.01528 -0.01614
Ag2 0.04257 -0.00301 -0.00124
Au1 -0.02936 0.00003 0.00330
Au2 -0.01338 0.00938 -0.00556
Au3 -0.04541 0.00647 0.00607
Au4 -0.01306 0.00144 -0.00423
Au5 0.01748 0.00631 0.00839
Au6 0.04657 -0.00225 0.00176
Au7 0.00272 -0.00160 -0.00112
Au8 -0.05062 -0.01318 0.00557
Au9 0.04057 0.00370 -0.00329

strain yy +1%
stress 0.8084 2.1983 1.6553 0.7177 0.0056 -0.0038
ε∞ 4.965821 6.053899 5.883006 0.378293 0.023884 -0.037872
O1 -0.04184 0.20908 0.10906
O2 -0.11445 0.03943 0.07221
O3 -0.01457 0.30504 0.24357
O4 -0.04142 -0.13830 -0.01284
O5 -0.10933 0.07132 0.02577
O6 0.03917 -0.12457 0.00253
O7 -0.02021 0.13258 0.05450
O8 0.09359 0.07169 0.07791
O9 0.02139 0.08795 0.02814
O10 -0.02934 -0.11937 -0.08808
O11 0.08301 -0.08181 -0.07416
O12 -0.00170 -0.17679 -0.13043
O13 0.00194 0.21713 0.17581
O14 -0.08382 0.07021 0.06510
O15 -0.00650 0.14112 0.10631
O16 -0.01254 -0.13518 -0.03025
O17 -0.10456 -0.05121 -0.06199
O18 0.01797 -0.11633 -0.03464
O19 -0.02964 0.09497 0.00455
O20 0.08770 0.06954 0.06666
O21 0.04921 0.14568 0.01192
O22 -0.01798 -0.22284 -0.18564
O23 0.12287 -0.01750 -0.05047
O24 -0.01793 -0.24901 -0.22625
O25 -0.03558 0.11781 0.10591
O26 -0.07341 -0.02923 -0.02780
O27 0.01048 0.16634 0.11867
O28 -0.02133 -0.16154 -0.01338
O29 -0.09983 -0.07033 -0.07732
O30 0.01639 -0.12620 -0.01475
O31 -0.02762 0.13691 0.01716
O32 0.08404 0.07629 0.07742
O33 0.03437 0.13293 0.01824
O34 -0.01370 -0.15316 -0.12001
O35 0.09520 -0.06745 -0.07741
O36 0.09404 -0.14066 -0.07981
K1 0.00930 0.00234 0.00132
V1 0.01058 -0.16380 -0.19798
V2 0.05552 -0.11634 -0.20212
V3 0.00595 0.08916 0.11016
V4 0.07853 0.07562 0.17890
V5 -0.07530 -0.09699 -0.14391
V6 0.05939 -0.10164 -0.22115
V7 -0.05322 0.05088 0.19337
V8 -0.04817 0.12869 0.13442
V9 -0.03895 -0.07752 -0.15891
V10 0.08510 -0.07354 -0.18763
V11 -0.04972 0.08502 0.20747
V12 0.05426 0.11763 0.20998
Ag1 0.00540 -0.00045 -0.01979
Ag2 -0.03503 0.00104 -0.00177
Au1 0.00971 -0.02498 -0.01288
Au2 -0.00930 -0.00005 -0.00747
Au3 0.00355 0.00403 0.00274
Au4 0.02272 -0.01475 -0.00340
Au5 -0.01897 0.00890 0.00294
Au6 -0.00880 0.00474 0.00244
Au7 0.01433 0.00198 0.01972
Au8 -0.00470 0.00034 0.01334
Au9 -0.00623 -0.00489 0.00397

strain yy -1%
stress -0.8681 -2.3192 -1.7847 -0.7694 -0.0073 0.0020
ε∞ 5.030424 6.052692 5.972078 0.356115 0.027597 -0.040860
O1 0.04676 -0.22192 -0.11893
O2 0.11965 -0.04238 -0.07760
O3 0.01251 -0.31977 -0.26142
O4 0.04906 0.15091 0.00791
O5 0.11381 -0.07358 -0.02863
O6 -0.04640 0.13522 -0.00802
O7 0.02873 -0.15051 -0.05283
O8 -0.09774 -0.07714 -0.08499
O9 -0.02863 -0.09833 -0.02736
O10 0.03181 0.12400 0.09583
O11 -0.08527 0.08696 0.08012
O12 0.00065 0.18484 0.13937
O13 -0.00062 -0.22793 -0.18961
O14 0.08676 -0.07541 -0.07122
O15 0.00688 -0.14877 -0.11521
O16 0.01802 0.14908 0.02862
O17 0.10943 0.05495 0.06753
O18 -0.02439 0.12820 0.03368
O19 0.03365 -0.10112 -0.00176
O20 -0.09152 -0.07416 -0.07225
O21 -0.05585 -0.15865 -0.01051
O22 0.02046 0.23427 0.19941
O23 -0.12785 0.02121 0.05501
O24 0.01746 0.25973 0.24294
O25 0.03930 -0.12122 -0.11280
O26 0.07936 0.02983 0.02991
O27 -0.01173 -0.17357 -0.12775
O28 0.03084 0.17889 0.01001
O29 0.10384 0.07644 0.08453
O30 -0.02249 0.13714 0.01222
O31 0.03465 -0.14926 -0.01485
O32 -0.08779 -0.08098 -0.08377
O33 -0.04131 -0.14606 -0.01409
O34 0.01412 0.15818 0.12779
O35 -0.09853 0.07282 0.08448
O36 -0.10162 0.14727 0.08555
K1 -0.01063 -0.00435 -0.00240
V1 -0.01110 0.17022 0.21872
V2 -0.06129 0.11664 0.22222
V3 -0.00112 -0.08410 -0.12343
V4 -0.08935 -0.06680 -0.19528
V5 0.08180 0.09399 0.15763
V6 -0.06428 0.10075 0.24355
V7 0.05821 -0.04798 -0.20990
V8 0.05142 -0.13472 -0.14923
V9 0.03969 0.07430 0.17328
V10 -0.09271 0.06737 0.20392
V11 0.05540 -0.08346 -0.22528
V12 -0.05849 -0.11804 -0.22864
Ag1 -0.00498 0.00118 0.02265
Ag2 0.03463 -0.00085 0.00128
Au1 -0.00823 0.02708 0.01488
Au2 0.00745 0.00128 0.00937
Au3 -0.00324 -0.00424 -0.00305
Au4 -0.02305 0.01568 0.00254
Au5 0.01929 -0.01040 -0.00214
Au6 0.00911 -0.00456 -0.00250
Au7 -0.01297 -0.00321 -0.02105
Au8 0.00368 -0.00029 -0.01373
Au9 0.00476 0.00532 -0.00468

strain zz +1%
stress 0.7908 1.6548 2.0877 0.6062 0.0294 -0.0050
ε∞ 4.961949 6.002725 5.921665 0.380957 0.026975 -0.039928
O1 -0.02562 0.07864 0.07111
O2 -0.07674 0.06039 0.06535
O3 -0.02435 0.22998 0.25262
O4 0.02307 -0.04494 -0.12735
O5 -0.07785 0.02997 0.03430
O6 -0.00249 -0.05408 -0.12840
O7 0.02902 -0.00189 0.15256
O8 0.08171 0.07382 0.06203
O9 -0.01832 0.01419 0.17902
O10 -0.03741 -0.09918 -0.13122
O11 0.08474 -0.07162 -0.06356
O12 -0.00586 -0.11512 -0.12832
O13 -0.01388 0.18942 0.22686
O14 -0.10168 0.07234 0.04854
O15 -0.00169 0.11021 0.14685
O16 0.05219 -0.00923 -0.15440
O17 -0.09029 -0.06327 -0.05698
O18 -0.03496 -0.01415 -0.14990
O19 0.00954 0.03898 0.10374
O20 0.08513 0.07038 0.06870
O21 -0.01507 0.02565 0.13241
O22 -0.00289 -0.17454 -0.20538
O23 0.08706 -0.04769 -0.04307
O24 -0.00188 -0.25083 -0.31661
O25 -0.02978 0.10560 0.14193
O26 -0.10697 -0.02501 -0.07121
O27 0.00467 0.10557 0.13903
O28 0.02163 -0.02666 -0.09565
O29 -0.08371 -0.06582 -0.04730
O30 -0.03522 -0.03026 -0.14457
O31 0.02246 0.03039 0.12866
O32 0.09519 0.07203 0.05715
O33 -0.02743 0.03054 0.11239
O34 -0.00788 -0.11150 -0.15314
O35 0.07318 -0.07202 -0.06008
O36 0.06935 -0.07078 -0.09141
K1 0.00230 -0.00386 -0.00947
V1 -0.09575 -0.10461 -0.05370
V2 0.09112 -0.16831 -0.08140
V3 -0.03134 0.17095 0.06668
V4 0.05157 0.22424 0.12513
V5 -0.05932 -0.20115 -0.04464
V6 0.08913 -0.18602 -0.05092
V7 -0.08116 0.15280 0.03233
V8 0.05513 0.09481 0.07420
V9 0.00013 -0.13389 -0.06578
V10 0.05365 -0.19149 -0.09683
V11 -0.06683 0.16274 0.09428
V12 0.09817 0.18577 0.02854
Ag1 -0.00054 0.02784 -0.00332
Ag2 -0.02826 0.00251 -0.00036
Au1 0.01413 0.00659 0.02674
Au2 -0.00991 0.01266 0.00733
Au3 0.00189 0.00098 0.00108
Au4 0.02242 -0.00106 0.00335
Au5 -0.01868 0.00223 0.00167
Au6 -0.00812 0.00602 0.00028
Au7 0.01251 -0.02195 -0.00159
Au8 -0.00549 -0.01768 -0.00434
Au9 -0.00372 -0.00966 -0.00396

strain zz -1%
stress -0.8504 -1.7850 -2.1963 -0.6434 -0.0329 0.0035
ε∞ 5.034359 6.105450 5.932401 0.353235 0.024420 -0.038806
O1 0.02859 -0.08308 -0.07169
O2 0.08074 -0.06391 -0.06844
O3 0.02286 -0.24530 -0.26377
O4 -0.03003 0.04334 0.14099
O5 0.08072 -0.03199 -0.03675
O6 0.00715 0.05492 0.14438
O7 -0.03488 0.00478 -0.16532
O8 -0.08593 -0.07900 -0.06556
O9 0.02539 -0.01114 -0.19912
O10 0.04044 0.10645 0.13827
O11 -0.08722 0.07698 0.06667
O12 0.00509 0.12241 0.13270
O13 0.01653 -0.20377 -0.23825
O14 0.10544 -0.07874 -0.05207
O15 0.00196 -0.11930 -0.15372
O16 -0.06069 0.00385 0.16907
O17 0.09455 0.06857 0.06109
O18 0.04265 0.00988 0.16389
O19 -0.01632 -0.03687 -0.11802
O20 -0.08897 -0.07608 -0.07208
O21 0.02228 -0.02195 -0.14792
O22 0.00391 0.18780 0.21464
O23 -0.09055 0.05191 0.04625
O24 0.00039 0.26922 0.33366
O25 0.03299 -0.11357 -0.14890
O26 0.11489 0.02635 0.07348
O27 -0.00545 -0.11307 -0.14561
O28 -0.02636 0.02503 0.10671
O29 0.08766 0.07022 0.04893
O30 0.04402 0.02479 0.15984
O31 -0.02952 -0.02705 -0.14203
O32 -0.09909 -0.07744 -0.06090
O33 0.03414 -0.02774 -0.12352
O34 0.00798 0.11915 0.15991
O35 -0.07671 0.07711 0.06309
O36 -0.07429 0.07655 0.09376
K1 -0.00301 0.00345 0.01035
V1 0.10355 0.11344 0.04529
V2 -0.09889 0.18489 0.07626
V3 0.03759 -0.18554 -0.06379
V4 -0.05973 -0.24440 -0.12567
V5 0.06491 0.22055 0.04040
V6 -0.09619 0.20508 0.04288
V7 0.08781 -0.16864 -0.02357
V8 -0.06003 -0.10604 -0.06883
V9 -0.00140 0.14927 0.06038
V10 -0.05946 0.21029 0.09357
V11 0.07289 -0.17917 -0.08844
V12 -0.10424 -0.20344 -0.01561
Ag1 0.00159 -0.03007 0.00464
Ag2 0.02681 -0.00223 -0.00050
Au1 -0.01370 -0.00766 -0.03029
Au2 0.00860 -0.01332 -0.00675
Au3 -0.00112 -0.00102 -0.00068
Au4 -0.02287 -0.00014 -0.00435
Au5 0.01934 -0.00210 -0.00225
Au6 0.00772 -0.00631 0.00059
Au7 -0.01169 0.02457 0.00287
Au8 0.00472 0.01988 0.00590
Au9 0.00244 0.00934 0.00394

strain yz +2%
stress 0.0975 1.3687 1.1434 2.8258 -0.0013 0.0124
ε∞ 5.056023 6.116970 5.994902 0.371739 0.026046 -0.039267
O1 -0.07643 0.23553 0.16213
O2 -0.15421 0.12128 0.11966
O3 -0.00204 0.46422 0.43049
O4 0.01969 0.12123 0.04785
O5 -0.13733 0.06408 0.04230
O6 -0.07073 0.15296 0.00551
O7 -0.03411 -0.01795 -0.12799
O8 0.12344 0.14798 0.14348
O9 -0.01483 -0.04753 -0.08616
O10 -0.08191 -0.18530 -0.19956
O11 0.12470 -0.14692 -0.13282
O12 0.02563 -0.26534 -0.24198
O13 -0.04901 0.35690 0.38824
O14 -0.14232 0.14083 0.12317
O15 0.01519 0.20184 0.24022
O16 -0.03534 0.05784 0.11827
O17 -0.15732 -0.11447 -0.10996
O18 0.03083 0.04303 0.11115
O19 0.06146 -0.11640 -0.02753
O20 0.13868 0.12073 0.12895
O21 -0.01406 -0.09264 -0.08144
O22 -0.05724 -0.37212 -0.35616
O23 0.18636 -0.08537 -0.09014
O24 0.01405 -0.42739 -0.48178
O25 -0.08231 0.20986 0.22721
O26 -0.13498 -0.04408 -0.06298
O27 0.03863 0.25432 0.23420
O28 -0.00814 0.08773 0.06194
O29 -0.13754 -0.13655 -0.13460
O30 0.00318 0.07015 0.08045
O31 0.00644 -0.09209 -0.06891
O32 0.13259 0.15486 0.12963
O33 0.01206 -0.09272 -0.07892
O34 -0.04976 -0.24868 -0.24015
O35 0.11244 -0.13932 -0.14129
O36 0.15041 -0.18527 -0.12832
K1 0.02833 0.00720 -0.01007
V1 0.49876 -0.53982 -0.33585
V2 -0.39082 -0.53968 -0.47074
V3 0.48349 0.34715 0.48806
V4 -0.37126 0.45954 0.59338
V5 0.41958 -0.40499 -0.55140
V6 -0.35058 -0.57903 -0.49021
V7 0.43634 0.51011 0.43875
V8 -0.61963 0.39992 0.30492
V9 0.45687 -0.43981 -0.41203
V10 -0.37256 -0.47980 -0.51949
V11 0.42487 0.53811 0.44784
V12 -0.31356 0.54149 0.48557
Ag1 0.05104 -0.04439 0.05929
Ag2 -0.09775 0.00049 0.00015
Au1 0.01541 0.01606 -0.03139
Au2 -0.01525 0.00472 0.01007
Au3 0.03596 0.00627 0.00684
Au4 0.00857 0.00460 -0.00906
Au5 -0.00980 -0.00073 0.00267
Au6 -0.03601 0.01313 0.00962
Au7 0.02295 -0.01173 -0.00394
Au8 -0.02423 0.00175 -0.01110
Au9 -0.03689 -0.00577 -0.00605

strain yz -2%
stress -0.1615 -1.6082 -1.3581 -2.9746 -0.0030 -0.0132
ε∞ 4.943063 5.994392 5.864093 0.364438 0.025613 -0.039631
O1 0.08706 -0.25316 -0.16854
O2 0.15838 -0.14271 -0.14304
O3 0.00077 -0.51213 -0.47435
O4 -0.01650 -0.11027 -0.04397
O5 0.14217 -0.06635 -0.04371
O6 0.06128 -0.13719 -0.00729
O7 0.03075 0.01334 0.11701
O8 -0.12771 -0.17274 -0.16667
O9 0.01210 0.04178 0.07709
O10 0.09163 0.19866 0.21574
O11 -0.12596 0.17363 0.15690
O12 -0.02821 0.28613 0.25861
O13 0.05567 -0.39756 -0.43012
O14 0.14537 -0.16728 -0.14721
O15 -0.01515 -0.21975 -0.25839
O16 0.03179 -0.05247 -0.10650
O17 0.16138 0.13882 0.13465
O18 -0.02766 -0.03981 -0.10076
O19 -0.05581 0.10583 0.02590
O20 -0.14213 -0.14660 -0.15358
O21 0.01448 0.08507 0.07087
O22 0.06307 0.41359 0.39505
O23 -0.19234 0.10543 0.11131
O24 -0.01625 0.47098 0.53194
O25 0.09295 -0.22300 -0.24418
O26 0.14341 0.04383 0.06576
O27 -0.04293 -0.27311 -0.25232
O28 0.00871 -0.07916 -0.05618
O29 0.14215 0.16179 0.15580
O30 -0.00273 -0.06602 -0.07154
O31 -0.00573 0.08584 0.06172
O32 -0.13694 -0.18004 -0.15383
O33 -0.01199 0.08367 0.07234
O34 0.05365 0.26640 0.25913
O35 -0.11573 0.16510 0.16446
O36 -0.17008 0.19478 0.13335
K1 -0.03288 -0.00593 0.00757
V1 -0.49536 0.56750 0.36842
V2 0.38375 0.57558 0.50701
V3 -0.48372 -0.38204 -0.51904
V4 0.36358 -0.49606 -0.62704
V5 -0.41477 0.44242 0.57796
V6 0.34631 0.61301 0.52750
V7 -0.43157 -0.54017 -0.46829
V8 0.62072 -0.42601 -0.33095
V9 -0.46309 0.47490 0.44497
V10 0.36735 0.51548 0.55283
V11 -0.42106 -0.57077 -0.48311
V12 0.30996 -0.57966 -0.51859
Ag1 -0.05071 0.04014 -0.05324
Ag2 0.10327 -0.00094 -0.00013
Au1 -0.01513 -0.01349 0.02587
Au2 0.01140 -0.00465 -0.00837
Au3 -0.03375 -0.00615 -0.00695
Au4 -0.00980 -0.00309 0.00805
Au5 0.00964 -0.00221 -0.00308
Au6 0.03602 -0.01298 -0.00993
Au7 -0.02014 0.01271 0.00412
Au8 0.02171 0.00096 0.01130
Au9 0.03540 0.00613 0.00768

strain xz +2%
stress -0.0100 -0.0162 0.0319 0.0114 1.1528 -0.1841
ε∞ 5.001398 6.058520 5.929335 0.362904 0.046521 -0.036928
O1 0.05214 -0.08859 -0.05411
O2 -0.14831 -0.06400 -0.06052
O3 0.02311 -0.00184 -0.05238
O4 -0.06344 0.06401 0.13395
O5 0.23988 -0.10469 -0.11581
O6 -0.02502 -0.09434 -0.06253
O7 0.10942 -0.01393 0.13348
O8 -0.15874 0.05170 0.06313
O9 0.07307 -0.02504 -0.11099
O10 -0.05360 -0.09665 -0.07829
O11 0.14610 0.03329 0.06048
O12 -0.04449 0.02994 -0.01182
O13 0.03289 -0.06101 -0.03407
O14 -0.18199 -0.04099 -0.07409
O15 0.04407 0.01230 -0.00455
O16 -0.11573 0.01530 0.15983
O17 0.18055 -0.05954 -0.07324
O18 -0.11860 -0.02324 -0.13457
O19 0.02734 0.08270 0.08201
O20 -0.12715 0.04494 0.06936
O21 0.05780 -0.06054 -0.10145
O22 -0.02943 -0.04507 -0.01136
O23 0.19279 0.09780 0.08482
O24 -0.03914 0.02916 0.00639
O25 0.04496 -0.09454 -0.05793
O26 -0.29730 -0.09906 -0.18452
O27 0.04668 0.05311 0.01981
O28 -0.10615 0.01233 0.12687
O29 0.17417 -0.05478 -0.06926
O30 -0.09137 -0.03146 -0.11847
O31 0.06184 0.04894 0.09621
O32 -0.19630 0.04911 0.07857
O33 0.08474 -0.03319 -0.13605
O34 -0.05287 -0.05850 -0.01890
O35 0.10928 0.02908 0.04540
O36 -0.07324 0.16683 0.13225
K1 0.00209 -0.00676 -0.01026
V1 0.14665 0.44786 -0.27567
V2 0.15491 -0.36856 0.22420
V3 -0.31565 0.45756 -0.07394
V4 -0.21088 -0.33615 0.17110
V5 0.26313 0.39023 -0.19923
V6 0.18360 -0.30722 0.26262
V7 -0.21903 0.39331 -0.23110
V8 -0.16500 -0.56775 0.19041
V9 0.39260 0.43215 -0.02124
V10 0.30257 -0.33354 0.19677
V11 -0.18414 0.39510 -0.18441
V12 -0.14987 -0.28096 0.26094
Ag1 0.03411 -0.00967 -0.04773
Ag2 -0.00038 -0.00229 -0.03732
Au1 -0.00332 0.00248 -0.00988
Au2 0.00139 0.06124 0.05672
Au3 -0.00343 0.02445 -0.03322
Au4 0.00360 -0.07189 -0.03238
Au5 -0.00718 0.07130 0.03970
Au6 0.00203 -0.02892 0.01625
Au7 0.00001 -0.06092 -0.06338
Au8 -0.00181 0.05789 0.05440
Au9 -0.00396 -0.02851 0.01897

strain xz -2%
stress -0.0454 -0.0419 -0.0926 0.0097 -1.1558 0.1831
ε∞ 4.995181 6.052545 5.928664 0.371927 0.004870 -0.041678
O1 -0.05223 0.08132 0.04939
O2 0.15831 0.07048 0.06206
O3 -0.02000 -0.00065 0.05216
O4 0.05776 -0.06374 -0.11516
O5 -0.22842 0.09798 0.11557
O6 0.02278 0.10022 0.07639
O7 -0.11383 0.01943 -0.15267
O8 0.14876 -0.04693 -0.06237
O9 -0.07291 0.02376 0.09320
O10 0.05276 0.10387 0.08548
O11 -0.15363 -0.03835 -0.06298
O12 0.04575 -0.02540 0.01396
O13 -0.03357 0.05879 0.03249
O14 0.19518 0.04587 0.07642
O15 -0.04189 -0.01865 -0.00043
O16 0.10798 -0.02195 -0.13812
O17 -0.16949 0.05401 0.07111
O18 0.12773 0.01770 0.15832
O19 -0.02868 -0.08545 -0.09731
O20 0.11951 -0.04115 -0.06796
O21 -0.05344 0.06290 0.08211
O22 0.02706 0.04809 0.01235
O23 -0.20756 -0.10624 -0.08806
O24 0.04171 -0.02533 -0.00166
O25 -0.04537 0.08897 0.05260
O26 0.32490 0.10838 0.19239
O27 -0.04460 -0.05781 -0.02427
O28 0.09869 -0.01736 -0.11013
O29 -0.16260 0.04949 0.06743
O30 0.09704 0.02848 0.13785
O31 -0.06793 -0.04595 -0.11432
O32 0.18429 -0.04346 -0.07625
O33 -0.07754 0.03601 0.11728
O34 0.04993 0.06271 0.02322
O35 -0.11502 -0.03357 -0.04637
O36 0.07272 -0.15727 -0.12589
K1 -0.00496 0.00532 0.00946
V1 -0.13730 -0.45132 0.26410
V2 -0.16216 0.36841 -0.23672
V3 0.31688 -0.45568 0.08655
V4 0.20664 0.33234 -0.15671
V5 -0.26217 -0.38504 0.18035
V6 -0.18465 0.31044 -0.27699
V7 0.22168 -0.39471 0.24961
V8 0.16013 0.56777 -0.18110
V9 -0.40427 -0.43568 0.00107
V10 -0.30850 0.33792 -0.21628
V11 0.18949 -0.39514 0.19956
V12 0.14504 0.28125 -0.24817
Ag1 -0.03163 0.00721 0.04523
Ag2 0.00238 0.00286 0.03692
Au1 0.00370 -0.00169 0.01035
Au2 -0.00340 -0.06167 -0.05624
Au3 0.00262 -0.02469 0.03327
Au4 -0.00342 0.07056 0.03149
Au5 0.00750 -0.07107 -0.03918
Au6 -0.00203 0.02910 -0.01562
Au7 0.00115 0.06223 0.06371
Au8 0.00002 -0.05664 -0.05296
Au9 0.00314 0.02874 -0.01953

strain xy +2%
stress -0.0485 -0.0378 -0.0352 0.0217 -0.1843 1.1703
ε∞ 4.997657 6.052727 5.927673 0.365315 0.026453 -0.016963
O1 0.06329 -0.08822 -0.09297
O2 -0.21901 -0.10916 -0.05185
O3 0.03680 -0.03304 -0.00150
O4 -0.10417 -0.15125 -0.01831
O5 0.32658 -0.19503 -0.11465
O6 -0.13583 0.14709 -0.02301
O7 0.07442 -0.10587 -0.06922
O8 -0.19262 0.07589 0.05392
O9 0.10469 0.10287 0.01640
O10 -0.05139 -0.06211 -0.09654
O11 0.12318 0.05426 0.03431
O12 -0.04369 0.00172 0.02927
O13 0.02649 -0.01496 -0.05265
O14 -0.15367 -0.05394 -0.04586
O15 0.04884 -0.01771 0.01738
O16 -0.04149 -0.07671 -0.07022
O17 0.18294 -0.07835 -0.05379
O18 -0.05250 0.09486 0.07103
O19 0.12555 -0.12863 0.02576
O20 -0.13661 0.06106 0.03866
O21 0.09826 0.12944 0.03518
O22 -0.02507 -0.02459 -0.05501
O23 0.25939 0.13939 0.09491
O24 -0.01954 -0.02812 0.03282
O25 0.04933 -0.07543 -0.09698
O26 -0.23484 -0.11692 -0.10110
O27 0.04454 0.02796 0.04610
O28 -0.06918 -0.09657 -0.02515
O29 0.20510 -0.08169 -0.05622
O30 -0.09165 0.13186 0.01208
O31 0.10781 -0.12940 -0.04579
O32 -0.14782 0.06171 0.04730
O33 0.08693 0.13725 0.03584
O34 -0.04543 -0.02829 -0.05326
O35 0.18093 0.07404 0.03130
O36 -0.08313 0.18342 0.16726
K1 0.00322 0.00538 -0.00569
V1 0.29775 -0.05425 0.45395
V2 0.24189 0.17870 -0.36794
V3 -0.38367 0.00541 0.47616
V4 -0.16588 0.23951 -0.34515
V5 0.16402 -0.21147 0.38152
V6 0.19048 0.19544 -0.30190
V7 -0.25328 -0.19268 0.37411
V8 -0.28484 -0.02780 -0.57668
V9 0.30751 -0.11432 0.44071
V10 0.17528 0.23807 -0.33461
V11 -0.25740 -0.17209 0.41327
V12 -0.31314 0.21488 -0.28992
Ag1 -0.02415 -0.03813 0.00175
Ag2 0.00642 -0.04142 -0.00159
Au1 -0.01355 -0.01217 -0.00638
Au2 0.00570 0.06557 0.05942
Au3 -0.00322 -0.02790 0.02772
Au4 -0.00191 -0.05512 -0.08246
Au5 -0.00393 0.05606 0.07825
Au6 0.00608 0.01266 -0.03083
Au7 0.00149 -0.06624 -0.05794
Au8 0.00606 0.05971 0.05610
Au9 0.00170 0.01539 -0.02728

strain xy -2%
stress -0.0127 -0.0262 -0.0182 -0.0036 0.1828 -1.1711
ε∞ 4.999000 6.057629 5.930499 0.369633 0.024654 -0.061892
O1 -0.06414 0.08114 0.08694
O2 0.23992 0.11671 0.05957
O3 -0.03551 0.03065 -0.00155
O4 0.11153 0.17035 0.01255
O5 -0.30171 0.18705 0.10379
O6 0.12660 -0.12719 0.01344
O7 -0.07071 0.08607 0.06674
O8 0.18089 -0.07367 -0.04872
O9 -0.11602 -0.12062 -0.01135
O10 0.05053 0.06822 0.10417
O11 -0.13096 -0.05554 -0.03921
O12 0.04547 0.00223 -0.02502
O13 -0.02901 0.01323 0.04968
O14 0.16295 0.05508 0.05071
O15 -0.04663 0.01312 -0.02282
O16 0.04237 0.09096 0.07160
O17 -0.17019 0.07573 0.04857
O18 0.04779 -0.07864 -0.07046
O19 -0.11789 0.11237 -0.01861
O20 0.12966 -0.05937 -0.03356
O21 -0.10390 -0.14885 -0.03379
O22 0.02469 0.02489 0.05569
O23 -0.28312 -0.14834 -0.10530
O24 0.02451 0.02864 -0.02828
O25 -0.04985 0.07048 0.09003
O26 0.24997 0.11540 0.10810
O27 -0.04246 -0.03232 -0.05171
O28 0.07341 0.11614 0.02503
O29 -0.19156 0.07897 0.04971
O30 0.08635 -0.11474 -0.01578
O31 -0.10017 0.10856 0.04831
O32 0.13849 -0.06028 -0.04243
O33 -0.09171 -0.15517 -0.03300
O34 0.04261 0.03224 0.05861
O35 -0.19289 -0.07686 -0.03609
O36 0.08232 -0.17263 -0.15871
K1 -0.00718 -0.00585 0.00521
V1 -0.30231 0.03653 -0.44906
V2 -0.24544 -0.19456 0.37159
V3 0.37822 0.01484 -0.46978
V4 0.15826 -0.22435 0.34458
V5 -0.15876 0.19975 -0.38235
V6 -0.18988 -0.20692 0.30708
V7 0.25524 0.20940 -0.37668
V8 0.29342 0.03888 0.57337
V9 -0.31085 0.10145 -0.44366
V10 -0.18227 -0.25104 0.33227
V11 0.25884 0.18864 -0.41378
V12 0.31025 -0.19675 0.28768
Ag1 0.02559 0.04259 0.00162
Ag2 -0.00288 0.04096 0.00041
Au1 0.01386 0.01322 0.00687
Au2 -0.00765 -0.06484 -0.05831
Au3 0.00216 0.02761 -0.02767
Au4 0.00214 0.05435 0.08184
Au5 0.00420 -0.05659 -0.07759
Au6 -0.00587 -0.01235 0.03122
Au7 -0.00041 0.06653 0.05775
Au8 -0.00782 -0.06018 -0.05612
Au9 -0.00249 -0.01532 0.02669
```

For the strain xx, ε∞ xx has the slope (5.008169 − 4.988147)/0.02 = 1.0011. The slope of the inverse is −ε∞⁻¹ (slope) ε∞⁻¹. Here and for the indices, ε∞ is the unstrained one of the permittivity's run, from a mesh of 4×3×2, whose xx, yy, zz, yz, xz and xy are 4.9964, 6.0512, 5.9253, 0.3649, 0.0258, -0.0393. With the light's pairs xx, yy, zz, yz, xz and xy as rows and the strains as columns, and averaged over the symmetry, p with the atoms held is:

```
-0.040   0.129   0.145  -0.113  -0.006   0.001
 0.004   0.002   0.146  -0.084  -0.005   0.003
 0.010   0.132   0.021  -0.094  -0.001   0.002
-0.008  -0.039  -0.049   0.006   0.006   0.003
-0.004   0.005  -0.006   0.001  -0.035   0.001
 0.001  -0.004   0.005  -0.002  -0.002  -0.037
```

The strain's forces shift the atoms by the inverse of the force constants times those forces, and the Raman tensors turn the shifts into a further change of ε∞, 4π/V times their product. That adds:

```
 0.233   0.207   0.192   0.091   0.002  -0.013
 0.220   0.106   0.057   0.045  -0.007  -0.013
 0.210   0.075   0.103   0.052  -0.012  -0.004
-0.015   0.034   0.046   0.031   0.016  -0.013
 0.005  -0.005  -0.008  -0.006   0.030  -0.011
-0.006   0.003  -0.007   0.000  -0.018   0.034
```

So the whole tensor is:

```
 0.193   0.336   0.338  -0.022  -0.004  -0.012
 0.224   0.108   0.203  -0.039  -0.012  -0.011
 0.220   0.206   0.124  -0.042  -0.013  -0.002
-0.023  -0.005  -0.003   0.037   0.022  -0.010
 0.000   0.000  -0.014  -0.005  -0.005  -0.010
-0.006  -0.002  -0.002  -0.002  -0.020  -0.004
```

The strain zz was repeated from a mesh of 5×5×3, which returned these values of ε∞ for its two senses:

```
4.961045 6.001198 5.920645 0.381246 0.027294 -0.039756
5.033459 6.104283 5.931418 0.353653 0.024625 -0.038863
```

Its largest entry is p₁₃ = 0.338. The tests of the frequencies move the ions' part by up to 0.0020, and the Raman tensors' error by up to 0.0040. That repeat moves its column by up to 0.0005. In quadrature, and rounded up, that is ±0.005. The cutoff and the size of the strains weren't tested.

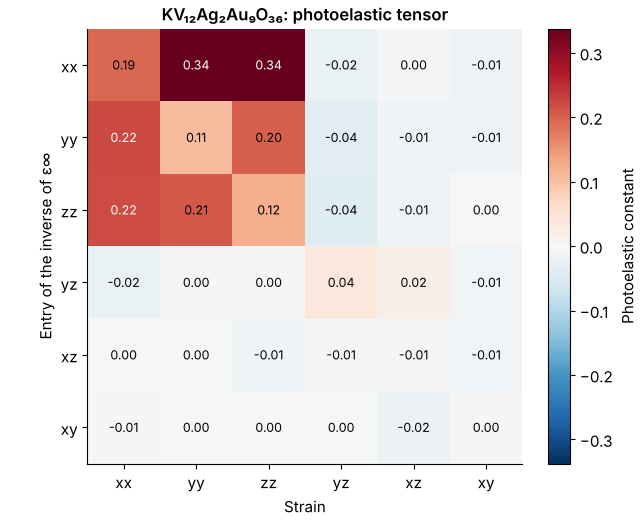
The photoelastic constants of polymorph S420 of KV12Ag2Au9O36, with the atoms free: the change of each entry of the inverse of ε∞ for each strain.

The same stresses and forces give the elastic constants in GPa, with the atoms free:

```
32.1  31.9  31.5   2.6  -0.3   0.5
31.9  56.7  51.1   3.4   0.3  -1.4
31.5  51.1  54.6  -0.2   0.4   0.8
 2.6   3.4  -0.2  41.2   0.3   0.2
-0.3   0.3   0.4   0.3   8.5  -1.9
 0.5  -1.4   0.8   0.2  -1.9   8.5
```

Their inverse gives the strains for a pressure of 1 GPa as -3.0844, 0.1230, -0.1718, 0.1850, -0.0827, 0.2062%. Through p, ε∞ then changes by 0.15456, 0.26197 and 0.23690 along x, y and z, and over 2n that is 0.03457, 0.05325 and 0.04866 in the index for each GPa.

Sound bends light in proportion to n⁶p²/ρv³. The density ρ is 5827 kg/m³, and the speed v of a compression along each axis, taken as √(C/ρ) with that axis's own constant, is 2349, 3119 and 3061 m/s. With the light's polarisation as rows and the sound's direction as columns, the figures in 10⁻¹⁵ s³/kg are:

```
 61.67   79.83   85.11
147.51   14.62   54.51
133.16   50.14   19.07
```

That leaves out the coupling to shear waves along an axis of low symmetry.

The error bars are numerical, and rounded up. They leave out the functional's own error, which is usually the larger, and all effects of temperature.

These are this log's own runs. The modes and the unstrained crystal's tensors are from those of the earlier logs, whose wall times name their builds.

```
Our DFT code, r²SCAN+rVV10, the stress and forces of a strained cell: 60 atoms (P1 at rest), 5×4×3 k-points, 500 eV, 65 s (median of 12 runs) on one NVIDIA H100 GPU
Our DFT code, r²SCAN, ε∞ of a strained cell: 60 atoms (P1 at rest), 4×3×2 k-points, 500 eV, 13.5 min (median of 12 runs) on one NVIDIA H100 GPU; the unmoved cell's ε∞ took 12 s, but in a newer build
Our DFT code, r²SCAN, ε∞ of a strained cell, from a finer mesh: 60 atoms (P1 at rest), 5×5×3 k-points, 500 eV, 21.0 min (median of 2 runs) on one NVIDIA H100 GPU
```
